# The statistical mechanics of Zn4Cu5Si2

Zn4Cu5Si2 is treated as an alloy, with no charges. This works out the orderings within each of its polymorphs, which polymorph is lowest at each temperature, and whether it would split into other compounds. These energies come from a learned interatomic potential, not from DFT, and are for static structures at zero pressure. Heights are in meV per atom above the lowest state that the search found. A structure is given by its space group, its conventional cell in Å and degrees, and one atom of each site, with its Wyckoff position and fractional coordinates. Wave vectors and meshes refer to the primitive cell that was calculated, which isn't always the one printed. An atom's neighbours are those within 1.2 times the distance of its nearest, with each distance scaled by the two atoms' covalent radii, and any within the sum of those radii.

## Exchanges

The energy in eV to exchange two atoms and relax, from the cheapest to the dearest exchange tried:
In S1, in a cell of 44 atoms: Si with Cu, 0.73 to 1.33; Si with Zn, 0.43 to 0.74; Cu with Zn, 0.29 to 0.64.
In S4, in a cell of 44 atoms: Si with Cu, 0.85 to 1.81; Si with Zn, 0.33 to 0.61; Cu with Zn, 0.30 to 0.60.
In S71, in a cell of 44 atoms: Si with Cu, 0.75 to 1.41; Si with Zn, 0.29 to 0.89; Cu with Zn, 0.33 to 0.65.
In S85, in a cell of 44 atoms: Si with Cu, 0.69 to 1.63; Si with Zn, 0.28 to 0.74; Cu with Zn, 0.34 to 0.70.
In S197, in a cell of 44 atoms: Si with Cu, 0.99 to 1.55; Si with Zn, 0.36 to 0.64; Cu with Zn, 0.37 to 0.62.

## Framework F1

Framework F1 was taken from state S1. In its cell of 44 atoms, Si, Cu and Zn share sites, which gives 1295193371835332970 arrangements. With the shared sites taken as alike it has space group P2/m, and 16 symmetry operations map the cell on itself. 3793 distinct ones were relaxed. A lattice cluster expansion proposed most of them, by importance sampling, but every energy is the potential's own. In 262 the atoms left the framework as they relaxed.

At 300 K, kT = 0.02585 eV. For F1, the 10 largest terms g exp(−ΔE/kT), with ΔE in eV for the cell of 44 atoms above its lowest ordering, and g the number of arrangements that an ordering stands for:
2 × exp(−0.0000/0.02585) = 2
8 × exp(−0.2680/0.02585) = 0.0002517
16 × exp(−0.2893/0.02585) = 0.0002212
8 × exp(−0.2793/0.02585) = 0.0001625
16 × exp(−0.3083/0.02585) = 0.0001061
16 × exp(−0.3106/0.02585) = 9.69e-05
16 × exp(−0.3345/0.02585) = 3.839e-05
16 × exp(−0.3351/0.02585) = 3.749e-05
16 × exp(−0.3361/0.02585) = 3.617e-05
16 × exp(−0.3470/0.02585) = 2.372e-05
The other 3783 orderings add 0.0001598.
Z = 2.001, so F = −kT ln Z = -0.0179 eV for the cell, or -0.41 meV/atom. The mean ΔE is 0.0002 eV, so S = ln Z + ⟨ΔE⟩/kT = 0.694 + 0.007 = 0.700 k for the cell, against ln 1295193371835332970 = 41.705 k for a random arrangement.

The lowest ordering of F1:
P2/m; a 5.928, b 5.589, c 8.598, α 90.0, β 90.1, γ 90.0
Zn 2n 0.176 0.500 0.381
Zn 2m 0.794 0.000 0.355
Zn 2n 0.721 0.500 0.010
Zn 2m 0.278 0.000 0.990
Si 2n 0.245 0.500 0.673
Si 2m 0.774 0.000 0.655
Cu 4o 0.523 0.253 0.798
Cu 2l 0.500 0.748 0.500
Cu 4o 0.014 0.748 0.159
Zn has 8 to 12 neighbours at 2.54–2.79 Å (uncounted ones from 2.81); Cu has 12 neighbours at 2.39–2.82 Å; Si has 8 or 9 neighbours at 2.39–2.73 Å (uncounted ones from 2.81).
Volume 12.95 Å³/atom. Energy 0.0 meV/atom.

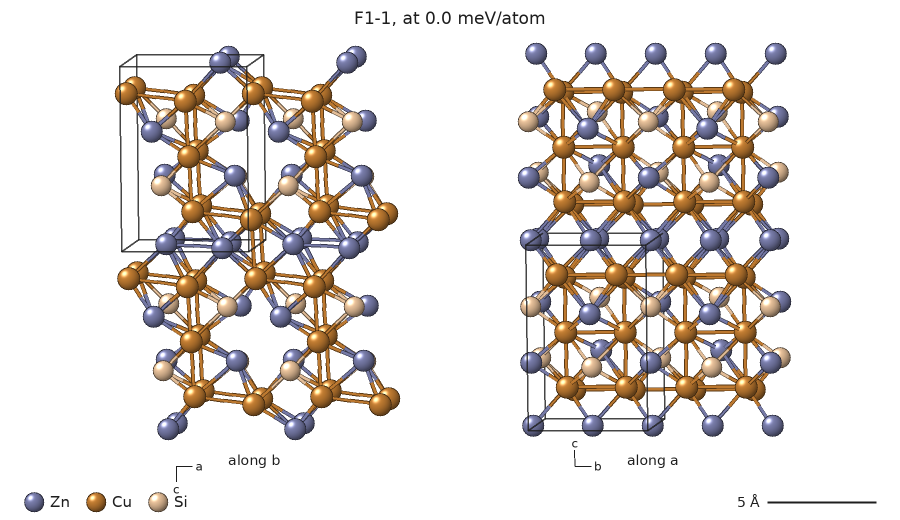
F1-1, at 0.0 meV/atom, seen along b (left) and along a (right), with its conventional cell outlined.

The special quasirandom structure of F1, relaxed:
P1; a 8.062, b 8.152, c 10.266, α 109.6, β 109.4, γ 98.2
Zn 0.128 0.978 0.612
Zn 0.914 0.619 0.025
Zn 0.130 0.626 0.507
Zn 0.192 0.215 0.145
Zn 0.246 0.815 0.796
Zn 0.488 0.717 0.677
Zn 0.104 0.284 0.371
Zn 0.377 0.868 0.498
Zn 0.881 0.040 0.406
Zn 0.272 0.037 0.331
Zn 0.821 0.126 0.962
Zn 0.161 0.870 0.025
Zn 0.975 0.547 0.780
Zn 0.569 0.544 0.849
Zn 0.927 0.960 0.146
Zn 0.635 0.780 0.412
Si 0.200 0.396 0.652
Si 0.321 0.612 0.950
Si 0.006 0.455 0.200
Si 0.445 0.468 0.146
Si 0.519 0.968 0.211
Si 0.696 0.716 0.164
Si 0.419 0.216 0.624
Si 0.561 0.321 0.342
Cu 0.370 0.527 0.382
Cu 0.793 0.537 0.325
Cu 0.581 0.880 0.978
Cu 0.661 0.376 0.030
Cu 0.485 0.057 0.793
Cu 0.313 0.288 0.856
Cu 0.065 0.041 0.854
Cu 0.271 0.695 0.202
Cu 0.891 0.724 0.615
Cu 0.028 0.784 0.322
Cu 0.638 0.470 0.607
Cu 0.728 0.971 0.682
Cu 0.419 0.130 0.036
Cu 0.080 0.378 0.972
Cu 0.624 0.127 0.492
Cu 0.816 0.791 0.850
Cu 0.737 0.307 0.793
Cu 0.755 0.199 0.204
Cu 0.964 0.212 0.685
Cu 0.883 0.374 0.501
Zn has 9 to 12 neighbours at 2.46–2.82 Å (uncounted ones from 2.77); Cu has 11 or 12 neighbours at 2.39–2.82 Å; Si has 7 to 12 neighbours at 2.39–2.80 Å (uncounted ones from 2.65).
Volume 13.06 Å³/atom. Energy +94.4 meV/atom.

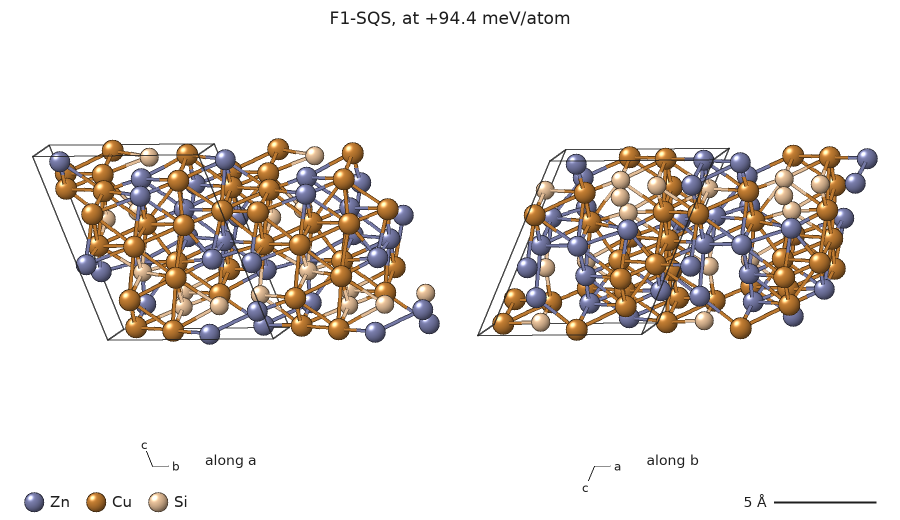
F1-SQS, at +94.4 meV/atom, seen along a (left) and along b (right), with its conventional cell outlined.

## Framework F2

Framework F2 was taken from state S4. In its cell of 44 atoms, Si, Cu and Zn share sites, which gives 1295193371835332970 arrangements. With the shared sites taken as alike it has space group C2, and 2 symmetry operations map the cell on itself. 1620 distinct ones were relaxed. A lattice cluster expansion proposed most of them, by importance sampling, but every energy is the potential's own. In 1051 the atoms left the framework as they relaxed.

At 300 K, kT = 0.02585 eV. For F2, the 10 largest terms g exp(−ΔE/kT), with ΔE in eV for the cell of 44 atoms above its lowest ordering, and g the number of arrangements that an ordering stands for:
1 × exp(−0.0000/0.02585) = 1
2 × exp(−0.0911/0.02585) = 0.05901
5898 × exp(−0.4422/0.02585) = 0.0002198
10.22 × exp(−0.3165/0.02585) = 4.929e-05
2 × exp(−0.2765/0.02585) = 4.538e-05
2419 × exp(−0.4623/0.02585) = 4.149e-05
2 × exp(−0.2855/0.02585) = 3.201e-05
2 × exp(−0.2896/0.02585) = 2.728e-05
3.662 × exp(−0.3103/0.02585) = 2.241e-05
2 × exp(−0.2955/0.02585) = 2.172e-05
The other 1610 orderings add 0.0001043.
Z = 1.06, so F = −kT ln Z = -0.0015 eV for the cell, or -0.03 meV/atom. The mean ΔE is 0.0053 eV, so S = ln Z + ⟨ΔE⟩/kT = 0.058 + 0.204 = 0.262 k for the cell, against ln 1295193371835332970 = 41.705 k for a random arrangement.

At 900 K, kT = 0.07756 eV. For F2, the 10 largest terms g exp(−ΔE/kT), with ΔE in eV for the cell of 44 atoms above its lowest ordering, and g the number of arrangements that an ordering stands for:
5898 × exp(−0.4422/0.07756) = 19.7
2419 × exp(−0.4623/0.07756) = 6.239
8.703e+12 × exp(−2.3045/0.07756) = 1.085
1 × exp(−0.0000/0.07756) = 1
9.804e+06 × exp(−1.2513/0.07756) = 0.9646
8422 × exp(−0.7176/0.07756) = 0.8069
2 × exp(−0.0911/0.07756) = 0.618
8.208e+06 × exp(−1.2916/0.07756) = 0.4803
1.438e+06 × exp(−1.1690/0.07756) = 0.4089
9.288e+06 × exp(−1.3341/0.07756) = 0.3142
The other 1610 orderings add 3.205.
Z = 34.82, so F = −kT ln Z = -0.2753 eV for the cell, or -6.26 meV/atom. The mean ΔE is 0.5864 eV, so S = ln Z + ⟨ΔE⟩/kT = 3.550 + 7.561 = 11.111 k for the cell, against ln 1295193371835332970 = 41.705 k for a random arrangement.

For F2 against temperature: the mean energy and the free energy of the arrangements (meV/atom above the lowest state, without vibrations), their entropy and heat capacity (k per atom), the lowest ordering's share, and the Warren–Cowley parameters of nearest shared sites (Si-Cu, Si-Zn, Cu-Zn), which are negative where unlike neighbours are commoner than by chance. Where the atoms' sizes differ much, that shell can miss the longer bonds, and since the parameters are normalised by the overall composition they can then pass their usual bounds. An ordering's symmetry copies count as arrangements here. A random arrangement's entropy is 0.948 k per atom.
100 K: E +6.0, F +6.0, S 0.000, C 0.000, lowest 100%, α -0.41 0.25 -0.67
200 K: E +6.0, F +6.0, S 0.001, C 0.006, lowest 99%, α -0.41 0.25 -0.67
300 K: E +6.1, F +5.9, S 0.006, C 0.017, lowest 94%, α -0.42 0.25 -0.67
450 K: E +7.0, F +5.8, S 0.033, C 0.201, lowest 77%, α -0.42 0.26 -0.66; 7.0% rests on samples worth 2 independent ones
600 K: E +11.7, F +4.7, S 0.135, C 0.380, lowest 34%, α -0.43 0.26 -0.60; 52% rests on samples worth 2 independent ones
750 K: E +15.0, F +2.5, S 0.193, C 0.176, lowest 9.4%, α -0.44 0.26 -0.56; 83% rests on samples worth 2 independent ones
900 K: E +19.3, F -0.3, S 0.253, C 0.776, lowest 2.9%, α -0.43 0.24 -0.52; 93% rests on samples worth 2 independent ones
1050 K: E +42.5, F -5.1, S 0.525, C 2.253, lowest 0.5%, α -0.32 0.15 -0.30; 99% rests on samples worth 5 independent ones
1200 K: E +61.0, F -13.3, S 0.719, C 0.781, lowest under 0.05%, α -0.22 0.09 -0.13; 100% rests on samples worth 4 independent ones
1500 K: E +72.7, F -33.5, S 0.822, C 0.281, lowest under 0.05%, α -0.17 0.07 -0.06; 100% rests on samples worth 9 independent ones
1800 K: E +77.7, F -55.3, S 0.858, C 0.132, lowest under 0.05%, α -0.14 0.06 -0.04; 100% rests on samples worth 12 independent ones

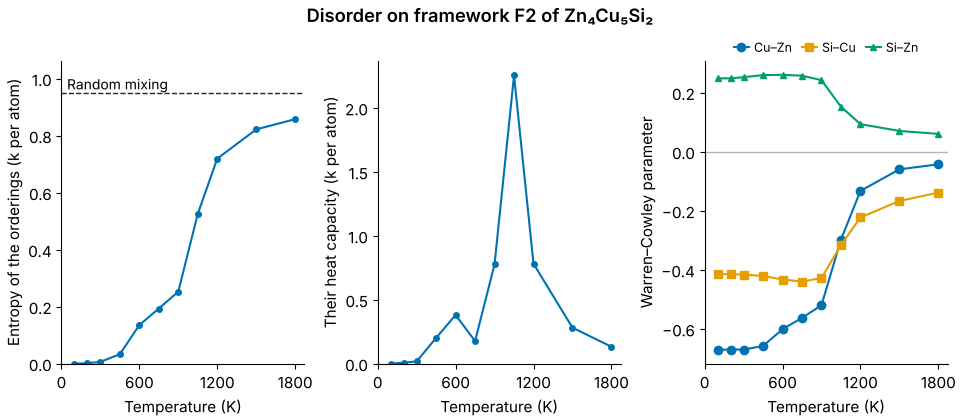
The orderings of framework F2 in equilibrium, without vibrations. Their entropy is 0.006 k per atom at 300 K and 0.253 at 900 K, against 0.948 for random mixing. A negative Warren–Cowley parameter means that unlike neighbours are commoner than by chance.

The lowest ordering of F2:
C2; a 17.180, b 11.510, c 5.792, α 90.0, β 90.0, γ 90.0
Zn 4c 0.938 0.745 0.183
Zn 4c 0.421 0.485 0.774
Zn 4c 0.064 0.284 0.750
Zn 4c 0.062 0.484 0.213
Zn 4c 0.750 0.747 0.734
Zn 4c 0.256 0.507 0.264
Zn 4c 0.258 0.504 0.738
Zn 4c 0.747 0.739 0.264
Si 4c 0.082 0.501 0.760
Si 4c 0.083 0.258 0.249
Si 4c 0.915 0.747 0.756
Si 4c 0.420 0.493 0.239
Cu 2b 0.000 0.623 0.500
Cu 2b 0.000 0.865 0.500
Cu 4c 0.344 0.363 0.481
Cu 4c 0.848 0.619 0.502
Cu 4c 0.647 0.631 0.514
Cu 4c 0.161 0.384 0.496
Cu 4c 0.171 0.378 0.003
Cu 4c 0.655 0.636 0.986
Cu 4c 0.836 0.618 0.996
Cu 4c 0.330 0.366 0.014
Cu 2b 0.000 0.123 0.500
Cu 2a 0.000 0.130 0.000
Zn has 8 to 12 neighbours at 2.48–2.96 Å (uncounted ones from 2.82); Cu has 11 to 14 neighbours at 2.37–3.13 Å (uncounted ones from 3.06); Si has 8 or 9 neighbours at 2.37–2.75 Å (uncounted ones from 2.74).
Volume 13.01 Å³/atom. Energy +6.0 meV/atom.

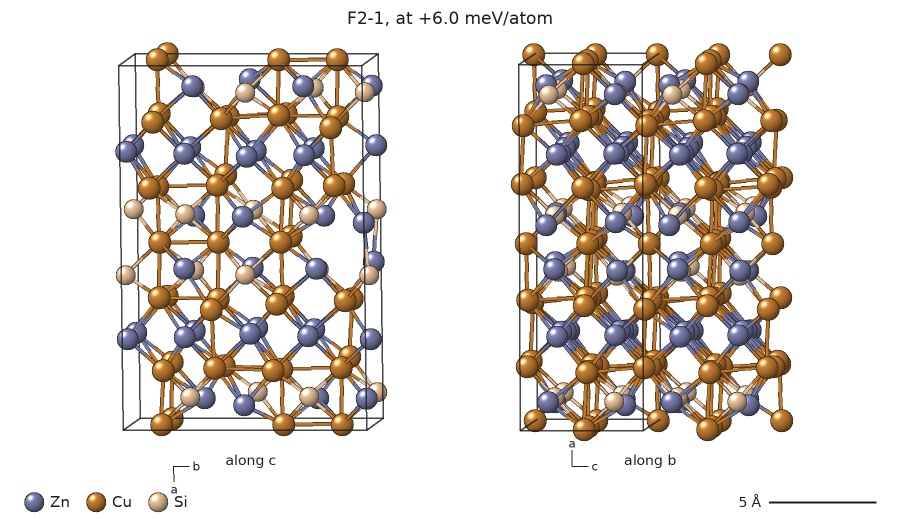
F2-1, at +6.0 meV/atom, seen along c (left) and along b (right), with its conventional cell outlined.

The special quasirandom structure of F2, relaxed:
P1; a 6.084, b 10.265, c 10.365, α 115.5, β 90.2, γ 90.7
Zn 0.777 0.893 0.060
Zn 0.215 0.573 0.409
Zn 0.491 0.854 0.863
Zn 0.572 0.308 0.001
Zn 0.993 0.284 0.954
Zn 0.035 0.449 0.806
Zn 0.247 0.340 0.175
Zn 0.191 0.926 0.047
Zn 0.190 0.197 0.319
Zn 0.841 0.809 0.712
Zn 0.711 0.254 0.738
Zn 0.453 0.235 0.529
Zn 0.474 0.968 0.256
Zn 0.000 0.039 0.694
Zn 0.011 0.195 0.546
Zn 0.171 0.441 0.563
Si 0.696 0.536 0.985
Si 0.552 0.543 0.253
Si 0.979 0.566 0.187
Si 0.797 0.566 0.474
Si 0.271 0.972 0.471
Si 0.553 0.142 0.133
Si 0.493 0.006 0.694
Si 0.232 0.801 0.647
Cu 0.169 0.684 0.804
Cu 0.827 0.373 0.244
Cu 0.286 0.737 0.259
Cu 0.710 0.757 0.236
Cu 0.296 0.490 0.018
Cu 0.489 0.615 0.625
Cu 0.441 0.721 0.018
Cu 0.445 0.471 0.775
Cu 0.029 0.693 0.041
Cu 0.761 0.650 0.829
Cu 0.762 0.416 0.595
Cu 0.283 0.094 0.925
Cu 0.696 0.002 0.480
Cu 0.297 0.237 0.771
Cu 0.956 0.133 0.106
Cu 0.552 0.765 0.479
Cu 0.977 0.792 0.450
Cu 0.010 0.950 0.285
Cu 0.732 0.062 0.892
Cu 0.759 0.179 0.345
Zn has 8 to 12 neighbours at 2.43–3.03 Å (uncounted ones from 2.81); Cu has 6 to 12 neighbours at 2.36–2.85 Å (uncounted ones from 2.70); Si has 7 to 10 neighbours at 2.36–2.77 Å (uncounted ones from 2.62).
Volume 13.27 Å³/atom. Energy +110.1 meV/atom.

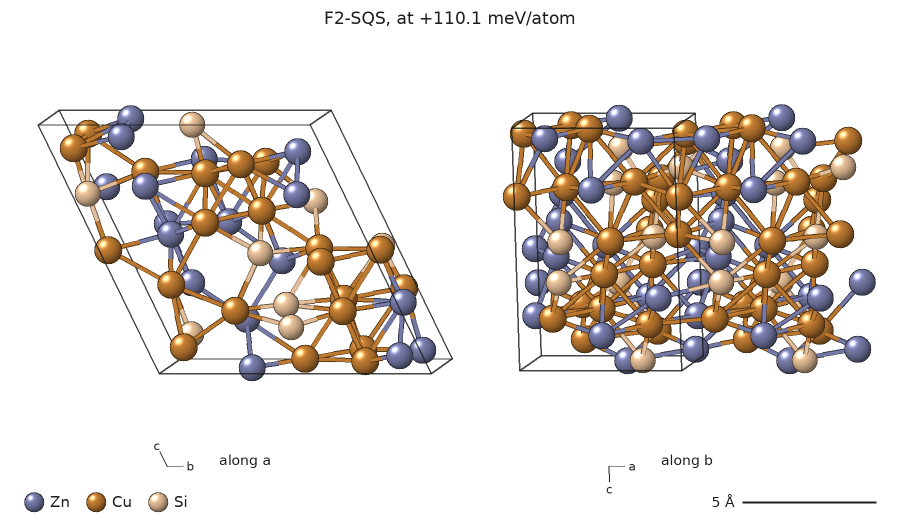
F2-SQS, at +110.1 meV/atom, seen along a (left) and along b (right), with its conventional cell outlined.

## Framework F3

Framework F3 was taken from state S197. In its cell of 44 atoms, Si, Cu and Zn share sites, which gives 1295193371835332970 arrangements. With the shared sites taken as alike it has space group P222, and 4 symmetry operations map the cell on itself. 1566 distinct ones were relaxed. A lattice cluster expansion proposed most of them, by importance sampling, but every energy is the potential's own. In 601 the atoms left the framework as they relaxed.

At 300 K, kT = 0.02585 eV. For F3, the 10 largest terms g exp(−ΔE/kT), with ΔE in eV for the cell of 44 atoms above its lowest ordering, and g the number of arrangements that an ordering stands for:
1 × exp(−0.0000/0.02585) = 1
1 × exp(−0.0004/0.02585) = 0.9831
1 × exp(−0.1993/0.02585) = 0.0004483
31.38 × exp(−0.3117/0.02585) = 0.0001818
162.1 × exp(−0.3684/0.02585) = 0.0001049
5.268 × exp(−0.2891/0.02585) = 7.334e-05
4 × exp(−0.2838/0.02585) = 6.83e-05
4 × exp(−0.2894/0.02585) = 5.493e-05
57.25 × exp(−0.3792/0.02585) = 2.441e-05
4 × exp(−0.3359/0.02585) = 9.12e-06
The other 1556 orderings add 4.167e-05.
Z = 1.984, so F = −kT ln Z = -0.0177 eV for the cell, or -0.40 meV/atom. The mean ΔE is 0.0004 eV, so S = ln Z + ⟨ΔE⟩/kT = 0.685 + 0.014 = 0.699 k for the cell, against ln 1295193371835332970 = 41.705 k for a random arrangement.

At 900 K, kT = 0.07756 eV. For F3, the 10 largest terms g exp(−ΔE/kT), with ΔE in eV for the cell of 44 atoms above its lowest ordering, and g the number of arrangements that an ordering stands for:
4.253e+11 × exp(−1.9824/0.07756) = 3.37
1.22e+06 × exp(−1.0075/0.07756) = 2.786
7.422e+09 × exp(−1.7263/0.07756) = 1.599
162.1 × exp(−0.3684/0.07756) = 1.402
2.189e+09 × exp(−1.6491/0.07756) = 1.275
1.098e+06 × exp(−1.0649/0.07756) = 1.195
1 × exp(−0.0000/0.07756) = 1
1 × exp(−0.0004/0.07756) = 0.9943
5.799e+04 × exp(−0.8886/0.07756) = 0.6127
5.213e+06 × exp(−1.2407/0.07756) = 0.588
The other 1556 orderings add 11.89.
Z = 26.71, so F = −kT ln Z = -0.2548 eV for the cell, or -5.79 meV/atom. The mean ΔE is 1.3215 eV, so S = ln Z + ⟨ΔE⟩/kT = 3.285 + 17.040 = 20.325 k for the cell, against ln 1295193371835332970 = 41.705 k for a random arrangement.

For F3 against temperature: the mean energy and the free energy of the arrangements (meV/atom above the lowest state, without vibrations), their entropy and heat capacity (k per atom), the lowest ordering's share, and the Warren–Cowley parameters of nearest shared sites (Si-Cu, Si-Zn, Cu-Zn), which are negative where unlike neighbours are commoner than by chance. Where the atoms' sizes differ much, that shell can miss the longer bonds, and since the parameters are normalised by the overall composition they can then pass their usual bounds. An ordering's symmetry copies count as arrangements here. A random arrangement's entropy is 0.948 k per atom.
100 K: E +15.0, F +14.9, S 0.016, C 0.000, lowest 51%, α -0.34 0.16 -0.55
200 K: E +15.0, F +14.7, S 0.016, C 0.000, lowest 51%, α -0.34 0.16 -0.55
300 K: E +15.0, F +14.6, S 0.016, C 0.001, lowest 50%, α -0.34 0.16 -0.55
450 K: E +15.2, F +14.4, S 0.021, C 0.038, lowest 49%, α -0.34 0.17 -0.55; 1.5% rests on samples worth 4 independent ones
600 K: E +16.5, F +13.9, S 0.049, C 0.197, lowest 41%, α -0.34 0.17 -0.54; 13% rests on samples worth 4 independent ones
750 K: E +22.1, F +12.8, S 0.143, C 0.860, lowest 23%, α -0.36 0.19 -0.49; 45% rests on samples worth 8 independent ones
900 K: E +45.0, F +9.2, S 0.462, C 2.365, lowest 3.7%, α -0.32 0.18 -0.32; 89% rests on samples worth 19 independent ones
1050 K: E +66.6, F +1.3, S 0.722, C 0.956, lowest 0.1%, α -0.20 0.14 -0.18; 99% rests on samples worth 19 independent ones
1200 K: E +74.4, F -8.7, S 0.804, C 0.375, lowest under 0.05%, α -0.14 0.11 -0.14; 100% rests on samples worth 19 independent ones
1500 K: E +79.9, F -30.2, S 0.852, C 0.129, lowest under 0.05%, α -0.09 0.09 -0.11; 100% rests on samples worth 17 independent ones
1800 K: E +82.5, F -52.5, S 0.871, C 0.081, lowest under 0.05%, α -0.07 0.08 -0.10; 100% rests on samples worth 19 independent ones

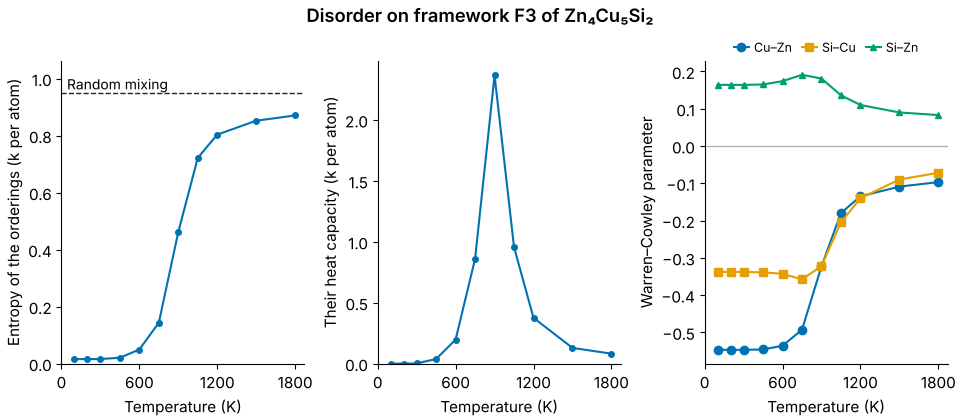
The orderings of framework F3 in equilibrium, without vibrations. Their entropy is 0.016 k per atom at 300 K and 0.462 at 900 K, against 0.948 for random mixing. A negative Warren–Cowley parameter means that unlike neighbours are commoner than by chance.

The lowest ordering of F3:
P2; a 5.885, b 5.721, c 17.082, α 90.0, β 90.0, γ 90.0
Zn 2e 0.760 0.581 0.075
Zn 2e 0.236 0.094 0.075
Zn 2e 0.191 0.586 0.435
Zn 2e 0.806 0.087 0.434
Zn 2e 0.266 0.586 0.250
Zn 2e 0.733 0.086 0.251
Zn 2e 0.268 0.087 0.250
Zn 2e 0.730 0.587 0.251
Si 2e 0.239 0.087 0.418
Si 2e 0.759 0.587 0.417
Si 2e 0.244 0.586 0.081
Si 2e 0.756 0.086 0.080
Cu 2e 0.501 0.336 0.156
Cu 1c 0.500 0.334 0.000
Cu 2e 0.999 0.836 0.166
Cu 2e 0.998 0.337 0.166
Cu 2e 0.498 0.836 0.348
Cu 2e 0.498 0.337 0.349
Cu 2e 0.000 0.337 0.332
Cu 2e 0.001 0.836 0.333
Cu 1a 0.000 0.836 0.000
Cu 2e 0.499 0.837 0.155
Cu 1d 0.500 0.836 0.500
Cu 1d 0.500 0.337 0.500
Zn has 6 to 11 neighbours at 2.40–2.87 Å (uncounted ones from 2.65); Cu has 10 to 14 neighbours at 2.40–2.97 Å; Si has 7 or 8 neighbours at 2.40–2.66 Å.
Volume 13.07 Å³/atom. Energy +15.0 meV/atom.

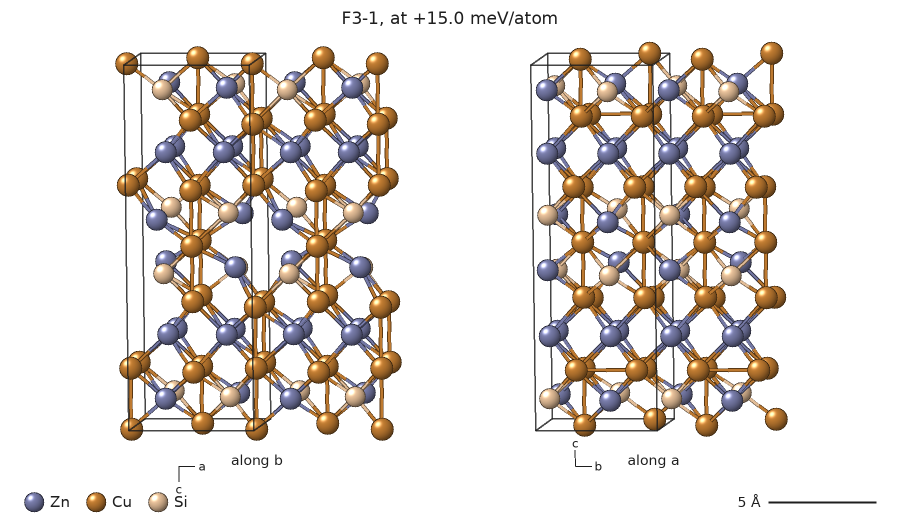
F3-1, at +15.0 meV/atom, seen along b (left) and along a (right), with its conventional cell outlined.

The special quasirandom structure of F3, relaxed:
P1; a 5.324, b 6.116, c 17.835, α 91.2, β 90.5, γ 90.0
Zn 0.631 0.731 0.097
Zn 0.380 0.269 0.425
Zn 0.882 0.832 0.428
Zn 0.377 0.316 0.266
Zn 0.878 0.716 0.232
Zn 0.375 0.725 0.233
Zn 0.875 0.388 0.132
Zn 0.125 0.045 0.176
Zn 0.627 0.995 0.323
Zn 0.880 0.255 0.430
Zn 0.382 0.846 0.432
Zn 0.133 0.558 0.505
Zn 0.135 0.035 0.667
Zn 0.621 0.027 0.670
Zn 0.158 0.529 0.863
Zn 0.618 0.801 0.948
Si 0.879 0.307 0.271
Si 0.122 0.822 0.964
Si 0.387 0.389 0.123
Si 0.866 0.294 0.583
Si 0.119 0.394 0.004
Si 0.865 0.714 0.765
Si 0.628 0.067 0.811
Si 0.119 0.045 0.808
Cu 0.877 0.044 0.050
Cu 0.635 0.399 0.004
Cu 0.624 0.066 0.178
Cu 0.129 0.567 0.347
Cu 0.632 0.562 0.349
Cu 0.124 0.009 0.325
Cu 0.377 0.050 0.049
Cu 0.132 0.707 0.095
Cu 0.380 0.849 0.569
Cu 0.370 0.175 0.914
Cu 0.374 0.340 0.741
Cu 0.882 0.327 0.738
Cu 0.393 0.750 0.762
Cu 0.634 0.552 0.502
Cu 0.646 0.483 0.855
Cu 0.635 0.588 0.650
Cu 0.119 0.592 0.652
Cu 0.884 0.156 0.916
Cu 0.380 0.284 0.580
Cu 0.873 0.891 0.563
Zn has 9 to 12 neighbours at 2.42–2.92 Å (uncounted ones from 2.86); Cu has 10 to 12 neighbours at 2.36–2.92 Å (uncounted ones from 2.82); Si has 7 to 11 neighbours at 2.36–2.82 Å (uncounted ones from 2.61).
Volume 13.20 Å³/atom. Energy +89.0 meV/atom.

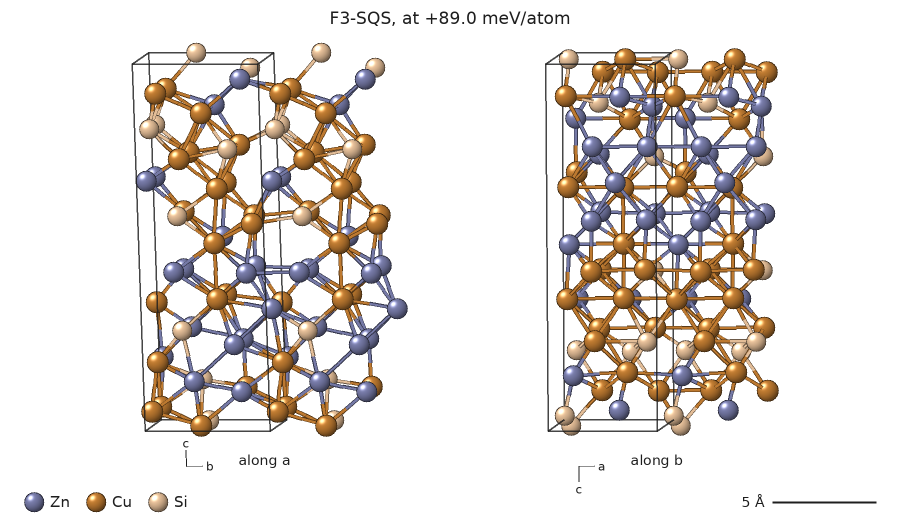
F3-SQS, at +89.0 meV/atom, seen along a (left) and along b (right), with its conventional cell outlined.

## Competing phases

92 phases of these elements were relaxed in the same potential. They are known or predicted structures, some with an element swapped. The lowest mixture of them with the composition Zn4Cu5Si2, by shares of the atoms, with formation energies in eV per atom:
0.5909 of Zn8Cu5 (I-43m), -0.1127
0.1250 of Si (Fd-3m), 0.0000
0.2841 of Cu4Si (P213), -0.0877
The mixture's formation energy is -0.0915 and that of the lowest state of Zn4Cu5Si2 is -0.0514 eV per atom, so the crystal lies 40.2 meV/atom above the mixture at 0 K, without zero-point energy. At 0 K in this potential, Zn4Cu5Si2 is unstable against decomposition into Zn8Cu5, Si and Cu4Si. A competing phase that the list lacks would raise that height.

Other phases, with the space group that each started in, its formation energy in eV per atom and its height in meV per atom above that mixture's plane:
ZnCu (Pm-3m) -0.112, 0
ZnCu (Cmmm) -0.112, 0
Cu15Si4 (I-43d) -0.080, +7
Cu3Si (Pmmn) -0.074, +8
Zn35Cu17 (P1) -0.103, +10
Cu3Si (Cmcm) -0.071, +11
Zn3Cu4 (Immm) -0.099, +13
Si (P63/mmc) 0.014, +14
Zn2Cu5Si (I4/mmm) -0.078, +19
Zn4Cu3 (P63/m) -0.093, +19
Zn2Cu (Pnma) -0.094, +19
Zn3Cu5 (Cmmm) -0.092, +20
Cu3Si (P63/mmc) -0.062, +20
Zn5Cu6Si (Cmmm) -0.081, +21
ZnCu6Si (P-6m2) -0.075, +22
ZnCu2 (Cmmm) -0.087, +24
Zn5Cu4 (I4/mmm) -0.088, +24
Zn5Cu7 (C2/m) -0.087, +25
Zn2Cu8Si (C2/m) -0.075, +26
Zn3Cu7 (C2/m) -0.084, +27
Zn4Cu5 (I4/mmm) -0.084, +28
Zn3Cu12Si (P4/mmm) -0.075, +28
Zn5Cu3 (P4/mmm) -0.084, +28
Zn4Cu15Si (P4/mmm) -0.076, +29
Zn3Cu (P63/mmc) -0.084, +29
Zn5Cu2 (C2/c) -0.084, +29
Zn2Cu6Si (C2/m) -0.069, +29
Zn3Cu8Si (P1) -0.072, +30
Zn2Cu3 (Fdd2) -0.082, +30
ZnCu3 (I4/mmm) -0.080, +30
Zn3Cu8 (C2/m) -0.081, +30
ZnCu3 (Pm-3m) -0.080, +31
Cu4Si (I4/m) -0.056, +31
Cu10Si3 (P63) -0.053, +32
ZnCu3 (P63/mmc) -0.079, +32
Zn6Cu5 (Immm) -0.078, +34
Cu5Si (P-62m) -0.056, +35
ZnCu (P-6m2) -0.076, +36
Zn7Cu5 (C2/m) -0.076, +36
Zn2Cu5 (C2/c) -0.074, +37
Zn3Cu6Si (P21/m) -0.060, +40
Zn5Cu2 (P63/mmc) -0.072, +41
Zn2Cu7 (P42/mnm) -0.069, +41
Zn3Cu2 (Fdd2) -0.066, +46
Zn7Cu3 (C2/m) -0.066, +47
ZnCu4 (I4/m) -0.062, +49
Zn3Cu13 (P-6m2) -0.059, +51
Cu7Si2 (P-3m1) -0.033, +52
Zn2Cu9 (C2/m) -0.057, +54
Cu7Si (Fm-3m) -0.041, +55
Zn5Cu (P-62m) -0.058, +56
ZnCu5 (C2/m) -0.053, +58
Zn3Cu (Pm-3n) -0.055, +58
Zn13Cu3 (Amm2) -0.055, +58
Zn2Cu3Si (P63/mmc) -0.035, +58
Zn3Cu (P-6m2) -0.052, +61
Cu13Si2 (P-1) -0.031, +64
Cu8Si (I4/mmm) -0.033, +65
ZnCu6 (R-3) -0.044, +66
ZnCu7 (Fm-3m) -0.039, +71
Zn2Cu (Ibam) -0.041, +72
Zn7Cu (P-6m2) -0.042, +72
ZnCu2 (P-3m1) -0.039, +72
Zn2Cu13 (P-1) -0.038, +73
Cu6Si (R-3m) -0.020, +74
ZnCu8 (I4/mmm) -0.035, +75
Cu13Si (P-1) -0.026, +76
Zn6Cu7 (R-3m) -0.035, +77
Zn4Cu (I4/m) -0.033, +81
ZnCu10 (C2/m) -0.028, +82
Cu10Si3 (P63/m) -0.002, +82
Zn2Cu7 (P-62m) -0.027, +84
ZnCu14Si (Amm2) -0.019, +84
ZnCu11 (P2/m) -0.026, +84
Zn7Cu2 (P-31m) -0.027, +87
ZnCu14 (C2/m) -0.021, +89
ZnCu15 (P4/mmm) -0.020, +90
Zn2Cu (Fddd) -0.018, +95
ZnCu15 (P-6m2) -0.012, +98
Zn15Cu (P-6m2) -0.016, +98
Si (P63/mmc) 0.101, +101
ZnCu6 (R-3) -0.002, +108
Cu (Fm-3m) 0.000, +110
Zn8Cu (I4/mmm) -0.001, +113
Cu (P63/mmc) 0.004, +114
Zn (P63/mmc) 0.000, +115
Cu (P63/mmc) 0.009, +119
Zn (R-3m) 0.007, +121
Zn (Fm-3m) 0.024, +139

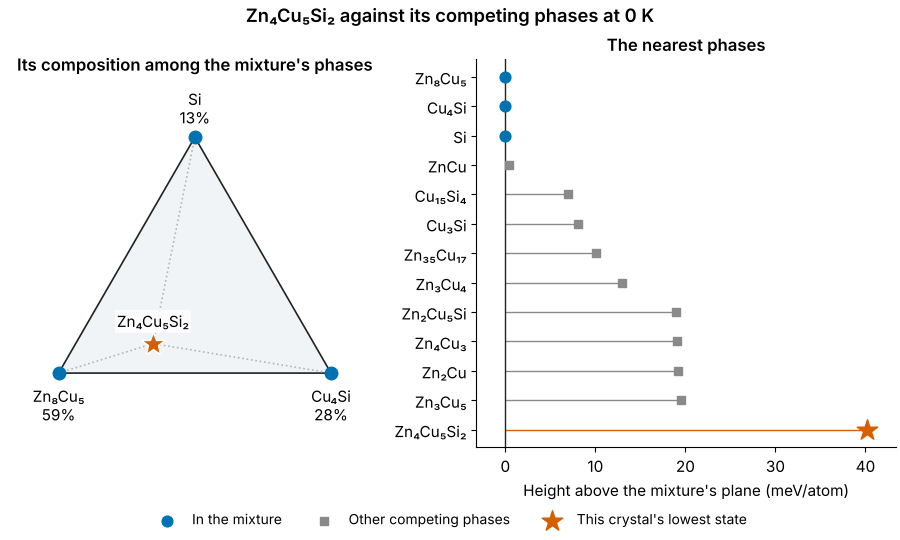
At 0 K the lowest state of Zn4Cu5Si2 lies 40.2 meV/atom above the lowest mixture of the competing phases that were tried, which by shares of the atoms is 59% Zn8Cu5, 28% Cu4Si and 13% Si. On the right, the lowest form of each nearby phase is set against a plane through the mixture's energies.

## The polymorphs against temperature

A polymorph is one ordered structure, or one framework with all its orderings, and states of nearly the same structure count as one. Its free energy is its static energy, with the free energy of its own orderings if it has any, plus harmonic vibrations, which for a framework are interpolated between those of up to three orderings. The symmetry copies of a framework's lowest ordering don't count as entropy in it. Polymorphs don't mix: at each temperature the crystal takes the one of lowest free energy. The harmonic estimate flatters floppy frameworks, above all when hot, and knows nothing of melting. Orderings are worked out for only a few frameworks at most, so any other polymorph has no entropy of mixing, and its free energy is an upper bound.

In this potential, at 100, 200, 300, 450 and 600 K Zn4Cu5Si2 is unstable, and would split into Cu4Si, Si and ZnCu; at 750 and 900 K it is unstable, and would split into Cu15Si4, Si and ZnCu. The products are the lowest mixture of the competing phases at each temperature, as ordered harmonic solids or ideal gases at 1 bar. There are no liquids, so a temperature at which a gas appears is rough. They form no solid solutions, which flatters a hot crystal. Nothing here says how fast it would split. Among the products at 0 K, Cu4Si came from a known structure with an element swapped.

